# The electronic structure of Sn4B6Pb5O18, state by state (part 2 of 2)

The nominal charges in Sn4B6Pb5O18 are Sn +2, B +3, Pb +2 and O -2. A search with a learned interatomic potential found its low states, of which a few were chosen to stand for the rest. The states were relaxed in DFT (VASP 6.6.1, r²SCAN+rVV10, PAW, a cutoff of 600 eV, no spin-orbit coupling and no U), keeping their symmetry. They were picked by the potential's energies, as the lowest states of the close polymorphs and of some unlike ones, with samples of the orderings, so some low states are left out. The relaxations used a coarser k-mesh than the final energies and bands. A structure is given by its space group, its conventional cell in Å and degrees, and one atom of each site, with its Wyckoff position and fractional coordinates. Wave vectors and meshes refer to the primitive cell that was calculated, which isn't always the one printed. An atom's neighbours are those within 1.2 times the distance of its nearest, with each distance scaled by the two atoms' covalent radii, and any within the sum of those radii.

F3-1, one ordering of polymorph F3, has 33 atoms in the cell that was calculated.
Its relaxation, from the learned potential's structure, with the volume in Å³/atom, the pressure in GPa, the largest force in eV/Å and the energy in meV/atom above the last step's:
15.882 +1.08 0.467 +1.95
15.566 +1.43 0.459 +2.27
15.883 -0.14 0.066 +0.09
15.823 +0.02 0.053 +0.07
15.855 -0.04 0.008 0.00
Relaxed:
P1; a 4.679, b 9.488, c 12.299, α 77.5, β 79.1, γ 89.9
Sn 0.272 0.192 0.558
Sn 0.018 0.350 0.955
Sn 0.972 0.647 0.057
Sn 0.825 0.806 0.453
B 0.290 0.618 0.550
B 0.832 0.380 0.461
B 0.150 0.125 0.809
B 0.597 0.710 0.889
B 0.479 0.288 0.122
B 0.954 0.873 0.202
Pb 0.892 0.177 0.290
Pb 0.174 0.820 0.722
Pb 0.397 0.998 0.006
Pb 0.369 0.542 0.303
Pb 0.672 0.455 0.709
O 0.118 0.568 0.652
O 0.762 0.431 0.359
O 0.094 0.225 0.718
O 0.312 0.005 0.804
O 0.316 0.304 0.222
O 0.110 0.993 0.207
O 0.050 0.147 0.919
O 0.533 0.694 0.789
O 0.774 0.261 0.117
O 0.390 0.294 0.022
O 0.649 0.308 0.559
O 0.126 0.387 0.469
O 0.806 0.773 0.293
O 0.963 0.851 0.093
O 0.591 0.612 0.542
O 0.204 0.690 0.452
O 0.409 0.705 0.990
O 0.887 0.737 0.894
Sn has 3 O at 2.07–2.12 Å; B has 3 O at 1.35–1.40 Å; Pb has 3 to 6 O at 2.24–2.85 Å (uncounted ones from 2.74).
By those neighbours, no two Sn share an anion; no two B share an anion; the Pb polyhedra share corners with one another and form isolated groups. All the bonds between cations and anions together form a three-dimensional network.

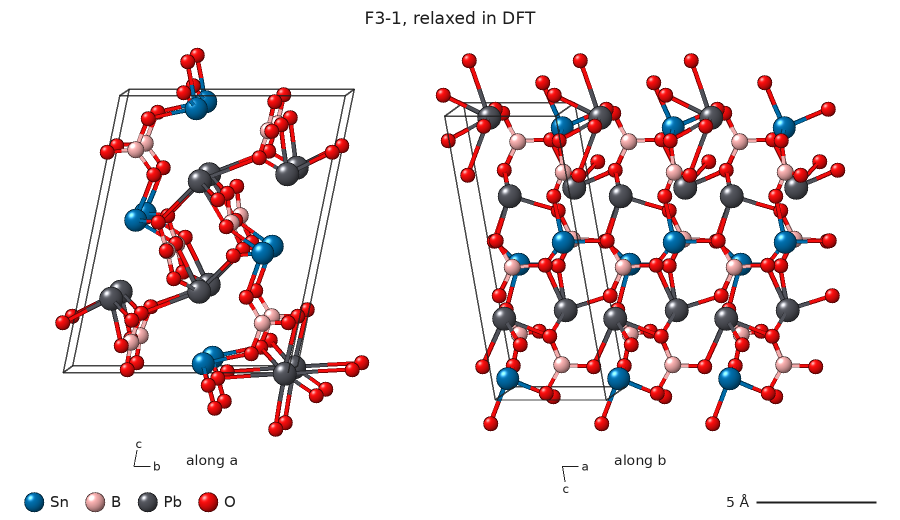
F3-1, relaxed in DFT, seen along a (left) and along b (right), with its conventional cell outlined.

Volume 15.86 Å³/atom. Energy +6.8 meV/atom above DFT's lowest, where the learned potential had +6.2 above its own lowest of these.
On the final k-mesh, 5×3×2, the largest force is 0.025 eV/Å.
The gap is 2.83 eV, and the smallest direct one 3.08 eV.
The valence top lies at k = (0.000, 0.333, 0.000) in the calculated cell's axes, and is, by the weights at the k-mesh's own edge, 48% O p, 18% Sn s, 15% Sn p and 12% Pb s. Its inverse masses along x, y and z are 0.27, 0.49 and 0.25 per electron mass.
The conduction bottom lies at k = (0.400, 0.333, 0.000) in the calculated cell's axes, and is, by the weights at the k-mesh's own edge, 31% Pb p, 23% Sn p, 21% O p, 11% O s and 4% Sn d. Its inverse masses along x, y and z are 1.37, 0.88 and 1.16 per electron mass.
The relaxation and the bands in r²SCAN+rVV10 took 2485 s on 16 CPU cores (Intel(R) Xeon(R) Processor).
In our DFT code, on that code's own k-mesh, r²SCAN without rVV10 gives a gap of 2.89 eV and the hybrid with 23.5% exact exchange 4.23 eV. That share is 1/ε∞, with ε∞ = 4.25 from r²SCAN's linear response for F2-1, since this one's own ε∞ wasn't calculated. Adding the shift gives 4.17 eV.
The density of states per eV and atom, smeared by 0.1 eV, against the energy in eV from the valence top. An orbital's share counts only what lies in the atoms' spheres. Energies with no states are left out. Columns: total, B p, O p, Sn p, Pb s, Pb p.
-8.0: 0.38 0.01 0.14 0.00 0.08 0.00
-7.8: 0.42 0.02 0.14 0.00 0.10 0.00
-7.6: 0.32 0.01 0.11 0.00 0.08 0.00
-7.4: 0.33 0.01 0.11 0.00 0.07 0.00
-7.2: 0.11 0.00 0.04 0.00 0.02 0.00
-7.0: 0.02 0.00 0.01 0.00 0.00 0.00
-6.8: 0.14 0.00 0.07 0.00 0.00 0.00
-6.6: 0.36 0.01 0.18 0.01 0.01 0.00
-6.4: 0.30 0.01 0.15 0.01 0.01 0.00
-6.2: 0.32 0.03 0.17 0.01 0.01 0.00
-6.0: 0.57 0.06 0.30 0.02 0.01 0.01
-5.8: 0.58 0.07 0.31 0.02 0.01 0.01
-5.6: 0.60 0.07 0.32 0.01 0.01 0.01
-5.4: 0.54 0.06 0.28 0.01 0.01 0.01
-5.2: 0.52 0.06 0.27 0.01 0.01 0.01
-5.0: 0.50 0.05 0.26 0.01 0.02 0.01
-4.8: 0.44 0.04 0.22 0.01 0.02 0.01
-4.6: 0.53 0.05 0.27 0.01 0.03 0.01
-4.4: 0.46 0.04 0.23 0.01 0.02 0.01
-4.2: 0.28 0.02 0.14 0.00 0.02 0.00
-4.0: 0.36 0.03 0.18 0.00 0.01 0.01
-3.8: 0.34 0.02 0.18 0.00 0.01 0.01
-3.6: 0.32 0.02 0.17 0.01 0.01 0.01
-3.4: 0.27 0.01 0.16 0.01 0.01 0.01
-3.2: 0.43 0.01 0.26 0.02 0.01 0.01
-3.0: 0.60 0.01 0.36 0.02 0.01 0.02
-2.8: 0.64 0.01 0.40 0.02 0.01 0.02
-2.6: 0.90 0.01 0.58 0.02 0.01 0.02
-2.4: 0.86 0.01 0.56 0.02 0.01 0.02
-2.2: 0.76 0.01 0.50 0.01 0.02 0.02
-2.0: 0.77 0.01 0.51 0.01 0.02 0.02
-1.8: 0.67 0.01 0.43 0.01 0.03 0.01
-1.6: 0.76 0.01 0.50 0.01 0.03 0.01
-1.4: 0.64 0.00 0.43 0.01 0.02 0.01
-1.2: 0.39 0.00 0.25 0.01 0.02 0.01
-1.0: 0.41 0.00 0.24 0.02 0.03 0.01
-0.8: 0.20 0.00 0.11 0.01 0.02 0.00
-0.6: 0.08 0.00 0.03 0.01 0.01 0.00
-0.4: 0.45 0.00 0.17 0.05 0.03 0.01
-0.2: 0.28 0.00 0.10 0.03 0.01 0.00
0.0: 0.10 0.00 0.03 0.01 0.01 0.00
2.8: 0.05 0.00 0.00 0.01 0.00 0.01
3.0: 0.07 0.00 0.01 0.01 0.00 0.01
3.2: 0.23 0.00 0.02 0.03 0.00 0.03
3.4: 0.25 0.00 0.03 0.03 0.01 0.03
3.6: 0.23 0.00 0.02 0.03 0.01 0.03
3.8: 0.28 0.00 0.03 0.03 0.01 0.04
4.0: 0.28 0.00 0.03 0.03 0.01 0.05
4.2: 0.29 0.00 0.03 0.03 0.01 0.05
4.4: 0.36 0.00 0.04 0.03 0.01 0.06
4.6: 0.37 0.00 0.05 0.03 0.01 0.07
4.8: 0.36 0.01 0.04 0.03 0.01 0.08
5.0: 0.34 0.01 0.04 0.02 0.01 0.08
5.2: 0.35 0.01 0.05 0.02 0.00 0.09
5.4: 0.40 0.01 0.05 0.03 0.01 0.10
5.6: 0.35 0.01 0.05 0.02 0.01 0.09
5.8: 0.39 0.01 0.05 0.03 0.01 0.10
6.0: 0.36 0.01 0.05 0.03 0.00 0.08
6.2: 0.36 0.02 0.05 0.04 0.00 0.08
6.4: 0.38 0.02 0.05 0.04 0.00 0.08
6.6: 0.22 0.01 0.03 0.03 0.00 0.04
6.8: 0.26 0.02 0.04 0.03 0.00 0.04
7.0: 0.43 0.04 0.06 0.05 0.00 0.06
7.2: 0.38 0.04 0.06 0.05 0.00 0.05
7.4: 0.51 0.06 0.08 0.06 0.00 0.05
7.6: 0.48 0.07 0.08 0.05 0.00 0.04
7.8: 0.37 0.05 0.06 0.04 0.00 0.04
8.0: 0.33 0.04 0.05 0.04 0.00 0.04
8.2: 0.31 0.03 0.05 0.04 0.00 0.04
8.4: 0.31 0.03 0.05 0.05 0.00 0.03
8.6: 0.38 0.03 0.06 0.07 0.00 0.03
8.8: 0.29 0.02 0.04 0.06 0.00 0.02
9.0: 0.16 0.01 0.02 0.02 0.00 0.02
9.2: 0.27 0.01 0.03 0.02 0.00 0.02
9.4: 0.28 0.01 0.03 0.02 0.00 0.02
9.6: 0.21 0.01 0.02 0.01 0.00 0.02
9.8: 0.17 0.01 0.02 0.01 0.00 0.01
10.0: 0.15 0.00 0.01 0.01 0.00 0.01

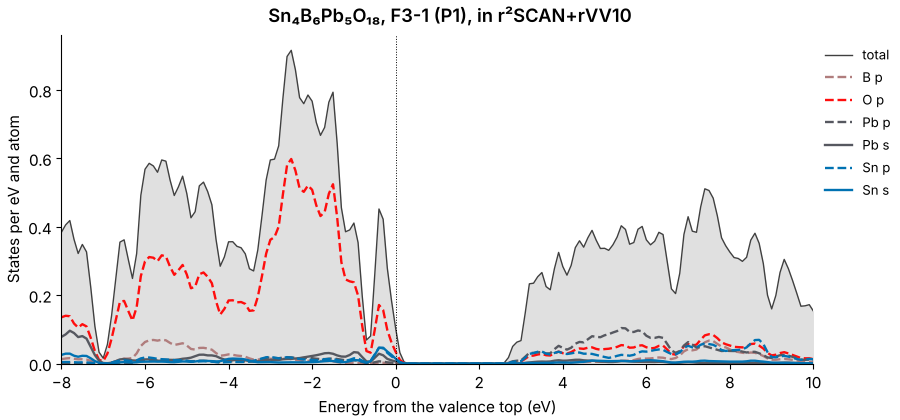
Density of states of F3-1, smeared by 0.1 eV. The gap on the k-mesh is 2.83 eV. The valence top has most weight on O p, and the conduction bottom on Pb p. No bands along a path were calculated for this cell of 33 atoms.

F3-17, an ordering of polymorph F3, has 33 atoms in the cell that was calculated.
Relaxed:
P1; a 4.706, b 9.444, c 12.310, α 102.0, β 100.5, γ 92.4
Sn 0.709 0.807 0.555
Sn 0.957 0.646 0.949
Sn 0.034 0.352 0.056
Sn 0.350 0.548 0.703
B 0.739 0.388 0.556
B 0.149 0.615 0.462
B 0.846 0.878 0.806
B 0.411 0.287 0.889
B 0.504 0.712 0.119
B 0.053 0.127 0.201
Pb 0.094 0.814 0.283
Pb 0.830 0.182 0.725
Pb 0.600 0.994 0.003
Pb 0.602 0.448 0.302
Pb 0.183 0.186 0.455
O 0.937 0.443 0.652
O 0.223 0.562 0.362
O 0.905 0.786 0.713
O 0.685 0.996 0.805
O 0.660 0.692 0.218
O 0.896 0.008 0.214
O 0.944 0.852 0.914
O 0.474 0.299 0.788
O 0.213 0.741 0.113
O 0.601 0.710 0.021
O 0.339 0.680 0.563
O 0.856 0.618 0.467
O 0.213 0.230 0.288
O 0.034 0.145 0.090
O 0.447 0.394 0.562
O 0.791 0.310 0.455
O 0.598 0.292 0.989
O 0.119 0.266 0.895
Sn has 3 O at 2.05–2.33 Å; B has 3 O at 1.35–1.40 Å; Pb has 3 to 6 O at 2.20–2.86 Å (uncounted ones from 2.81).
By those neighbours, the Sn polyhedra share corners with one another and form isolated groups; no two B share an anion; the Pb polyhedra share corners with one another and form chains. All the bonds between cations and anions together form a three-dimensional network.
Volume 15.89 Å³/atom. Energy +20.0 meV/atom above DFT's lowest, where the learned potential had +17.4 above its own lowest of these.
On the final k-mesh, 5×3×2, the largest force is 0.024 eV/Å.
The gap is 2.48 eV, and the smallest direct one 3.00 eV.
The valence top lies at k = (0.000, 0.333, 0.000) in the calculated cell's axes, and is, by the weights at the k-mesh's own edge, 44% O p, 28% Sn s, 16% Sn p and 4% Pb s. Its inverse masses along x, y and z are 0.58, 0.38 and 0.57 per electron mass.
The conduction bottom lies at k = (0.400, 0.333, 0.000) in the calculated cell's axes, and is, by the weights at the k-mesh's own edge, 29% Pb p, 23% O p, 22% Sn p, 11% O s and 5% Pb s. Its inverse masses along x, y and z are 1.49, 0.90 and 1.05 per electron mass.
The relaxation and the bands in r²SCAN+rVV10 took 2271 s on 16 CPU cores (Intel(R) Xeon(R) Processor).
In our DFT code, on that code's own k-mesh, r²SCAN without rVV10 gives a gap of 2.60 eV and the hybrid with 23.5% exact exchange 3.87 eV. That share is 1/ε∞, with ε∞ = 4.25 from r²SCAN's linear response for F2-1, since this one's own ε∞ wasn't calculated. Adding the shift gives 3.75 eV.

F3-3, an ordering of polymorph F3, has 33 atoms in the cell that was calculated.
Relaxed:
P1; a 4.674, b 9.388, c 12.334, α 102.2, β 100.2, γ 90.1
Sn 0.084 0.821 0.278
Sn 0.721 0.813 0.553
Sn 0.976 0.649 0.955
Sn 0.031 0.353 0.061
B 0.713 0.386 0.555
B 0.159 0.620 0.458
B 0.842 0.875 0.806
B 0.409 0.293 0.893
B 0.517 0.715 0.121
B 0.055 0.117 0.199
Pb 0.837 0.189 0.727
Pb 0.594 0.004 0.999
Pb 0.627 0.444 0.308
Pb 0.194 0.181 0.459
Pb 0.326 0.559 0.708
O 0.896 0.433 0.655
O 0.231 0.556 0.358
O 0.892 0.777 0.713
O 0.680 0.997 0.805
O 0.693 0.702 0.218
O 0.900 0.994 0.205
O 0.949 0.852 0.914
O 0.475 0.312 0.794
O 0.221 0.739 0.121
O 0.595 0.707 0.018
O 0.339 0.699 0.553
O 0.865 0.615 0.467
O 0.212 0.213 0.288
O 0.030 0.143 0.090
O 0.417 0.398 0.552
O 0.785 0.306 0.456
O 0.596 0.295 0.992
O 0.119 0.265 0.898
Sn has 3 O at 2.07–2.15 Å; B has 3 O at 1.35–1.40 Å; Pb has 3 to 6 O at 2.21–2.85 Å (uncounted ones from 2.78).
By those neighbours, the Sn polyhedra share corners with one another and form isolated groups; no two B share an anion; the Pb polyhedra share corners with one another and form isolated groups. All the bonds between cations and anions together form a three-dimensional network.
Volume 15.76 Å³/atom. Energy +12.1 meV/atom above DFT's lowest, where the learned potential had +10.4 above its own lowest of these.
On the final k-mesh, 5×3×2, the largest force is 0.021 eV/Å.
The gap is 2.70 eV, and the smallest direct one 3.04 eV.
The valence top lies at k = (0.000, 0.333, 0.000) in the calculated cell's axes, and is, by the weights at the k-mesh's own edge, 51% O p, 19% Sn s, 16% Sn p and 8% Pb s. Its inverse masses along x, y and z are 0.34, 0.28 and 0.44 per electron mass.
The conduction bottom lies at k = (0.400, 0.333, 0.000) in the calculated cell's axes, and is, by the weights at the k-mesh's own edge, 31% Pb p, 22% O p, 22% Sn p, 11% O s and 4% Pb s. Its inverse masses along x, y and z are 1.42, 0.83 and 1.13 per electron mass.
The relaxation and the bands in r²SCAN+rVV10 took 2336 s on 16 CPU cores (AMD EPYC).
In our DFT code, on that code's own k-mesh, r²SCAN without rVV10 gives a gap of 2.74 eV and the hybrid with 23.5% exact exchange 4.07 eV. That share is 1/ε∞, with ε∞ = 4.25 from r²SCAN's linear response for F2-1, since this one's own ε∞ wasn't calculated. Adding the shift gives 4.04 eV.

F3-6, an ordering of polymorph F3, has 33 atoms in the cell that was calculated.
Relaxed:
P1; a 4.674, b 9.336, c 12.302, α 76.3, β 79.7, γ 88.9
Sn 0.188 0.811 0.724
Sn 0.930 0.188 0.262
Sn 0.032 0.345 0.932
Sn 0.296 0.194 0.530
B 0.847 0.396 0.440
B 0.284 0.620 0.551
B 0.943 0.889 0.195
B 0.488 0.288 0.099
B 0.609 0.702 0.883
B 0.167 0.111 0.792
Pb 0.412 0.981 0.996
Pb 0.792 0.837 0.461
Pb 0.972 0.625 0.062
Pb 0.679 0.435 0.695
Pb 0.372 0.592 0.303
O 0.771 0.469 0.341
O 0.111 0.555 0.650
O 0.765 0.807 0.287
O 0.111 0.010 0.195
O 0.513 0.682 0.790
O 0.321 0.983 0.797
O 0.978 0.852 0.090
O 0.309 0.311 0.193
O 0.902 0.734 0.878
O 0.444 0.694 0.989
O 0.202 0.705 0.453
O 0.584 0.612 0.545
O 0.123 0.210 0.696
O 0.064 0.138 0.899
O 0.140 0.399 0.450
O 0.669 0.310 0.535
O 0.414 0.287 0.997
O 0.785 0.265 0.102
Sn has 3 O at 2.06–2.17 Å; B has 3 O at 1.35–1.40 Å; Pb has 3 or 5 O at 2.23–2.70 Å (uncounted ones from 2.69).
By those neighbours, the Sn polyhedra share corners with one another and form isolated groups; no two B share an anion; the Pb polyhedra share corners and edges with one another and form isolated groups. All the bonds between cations and anions together form sheets.
Volume 15.54 Å³/atom. Energy +14.6 meV/atom above DFT's lowest, where the learned potential had +12.2 above its own lowest of these.
On the final k-mesh, 5×3×2, the largest force is 0.028 eV/Å.
The gap is 2.54 eV, and the smallest direct one 2.89 eV.
The valence top lies at k = (0.000, 0.000, 0.000) in the calculated cell's axes, and is, by the weights at the k-mesh's own edge, 52% O p, 25% Sn s and 15% Sn p. Its inverse masses along x, y and z are 0.37, 0.20 and 1.14 per electron mass.
The conduction bottom lies at k = (-0.400, 0.333, 0.000) in the calculated cell's axes, and is, by the weights at the k-mesh's own edge, 33% Pb p, 22% Sn p, 21% O p, 11% O s and 4% Sn d. Its inverse masses along x, y and z are 1.31, 0.89 and 1.26 per electron mass.
The relaxation and the bands in r²SCAN+rVV10 took 3790 s on 16 CPU cores (Intel(R) Xeon(R) Processor).
In our DFT code, on that code's own k-mesh, r²SCAN without rVV10 gives a gap of 2.68 eV and the hybrid with 23.5% exact exchange 4.02 eV. That share is 1/ε∞, with ε∞ = 4.25 from r²SCAN's linear response for F2-1, since this one's own ε∞ wasn't calculated. Adding the shift gives 3.88 eV.

S113, an ordered state, has 33 atoms in the cell that was calculated.
Relaxed:
P1; a 4.989, b 8.617, c 13.171, α 72.6, β 79.2, γ 89.4
Sn 0.128 0.792 0.512
Sn 0.793 0.168 0.166
Sn 0.478 0.500 0.831
Sn 0.543 0.931 0.698
B 0.239 0.412 0.376
B 0.270 0.939 0.260
B 0.986 0.917 0.846
B 0.901 0.741 0.043
B 0.965 0.267 0.922
B 0.601 0.580 0.584
Pb 0.333 0.514 0.113
Pb 0.419 0.019 0.979
Pb 0.099 0.297 0.649
Pb 0.694 0.190 0.442
Pb 0.760 0.681 0.303
O 0.139 0.492 0.285
O 0.308 0.815 0.350
O 0.713 0.637 0.121
O 0.152 0.767 0.065
O 0.329 0.579 0.575
O 0.798 0.660 0.496
O 0.828 0.819 0.943
O 0.991 0.144 0.017
O 0.855 0.995 0.765
O 0.260 0.941 0.835
O 0.015 0.995 0.255
O 0.491 0.996 0.175
O 0.522 0.171 0.613
O 0.680 0.498 0.680
O 0.510 0.430 0.381
O 0.071 0.305 0.463
O 0.713 0.324 0.915
O 0.195 0.314 0.842
Sn has 3 O at 2.05–2.10 Å; B has 3 O at 1.35–1.41 Å; Pb has 3 to 6 O at 2.22–2.85 Å (uncounted ones from 2.84).
By those neighbours, no two Sn share an anion; the B polyhedra share corners with one another and form isolated groups; the Pb polyhedra share corners with one another and form chains. All the bonds between cations and anions together form sheets.
Volume 16.06 Å³/atom. Energy +11.8 meV/atom above DFT's lowest, where the learned potential had +10.1 above its own lowest of these.
On the final k-mesh, 5×3×2, the largest force is 0.025 eV/Å.
The gap is 2.28 eV, and the smallest direct one 2.70 eV.
The valence top lies at k = (0.000, 0.333, 0.500) in the calculated cell's axes, and is, by the weights at the k-mesh's own edge, 47% O p, 22% Sn s, 14% Sn p and 9% Pb s. Its inverse masses along x, y and z are 0.45, 0.32 and 0.59 per electron mass.
The conduction bottom lies at k = (0.400, 0.000, 0.000) in the calculated cell's axes, and is, by the weights at the k-mesh's own edge, 28% Sn p, 23% Pb p, 23% O p, 10% O s and 5% Sn d. Its inverse masses along x, y and z are 0.89, 0.63 and 0.80 per electron mass.
The relaxation and the bands in r²SCAN+rVV10 took 2667 s on 16 CPU cores (Intel(R) Xeon(R) Processor).
In our DFT code, on that code's own k-mesh, r²SCAN without rVV10 gives a gap of 2.28 eV and the hybrid with 23.5% exact exchange 3.54 eV. That share is 1/ε∞, with ε∞ = 4.25 from r²SCAN's linear response for F2-1, since this one's own ε∞ wasn't calculated. Adding the shift gives 3.54 eV.

S227, an ordered state, has 33 atoms in the cell that was calculated.
Relaxed:
P-1; a 5.340, b 9.481, c 10.043, α 87.4, β 75.0, γ 88.0
Sn 2i 0.725 0.348 0.506
Sn 2i 0.941 0.656 0.154
B 2i 0.457 0.768 0.118
B 2i 0.790 0.767 0.450
B 2i 0.876 0.225 0.218
Pb 1a 0.000 0.000 0.000
Pb 2i 0.390 0.370 0.178
Pb 2i 0.336 0.011 0.325
O 2i 0.677 0.167 0.176
O 2i 0.124 0.168 0.177
O 2i 0.500 0.642 0.054
O 2i 0.014 0.179 0.501
O 2i 0.460 0.180 0.501
O 2i 0.657 0.829 0.157
O 2i 0.210 0.828 0.156
O 2i 0.839 0.654 0.366
O 2i 0.831 0.348 0.290
Sn has 3 O at 2.06–2.21 Å; B has 3 O at 1.37–1.39 Å; Pb has 3 or 8 O at 2.25–2.84 Å (uncounted ones from 2.82).
By those neighbours, no two Sn share an anion; no two B share an anion; the Pb polyhedra share corners and edges with one another and form sheets. All the bonds between cations and anions together form sheets.
Volume 14.86 Å³/atom. Energy +18.8 meV/atom above DFT's lowest, where the learned potential had +21.8 above its own lowest of these.
On the final k-mesh, 5×3×3, the largest force is 0.033 eV/Å.
The gap is 2.72 eV, and the smallest direct one 2.75 eV.
The valence top lies at k = (0.400, 0.333, 0.333) in the calculated cell's axes, and is, by the weights at the k-mesh's own edge, 56% O p, 23% Sn s and 13% Sn p. Its inverse masses along x, y and z are 0.47, 0.40 and 0.23 per electron mass.
The conduction bottom lies at k = (-0.400, -0.333, 0.333) in the calculated cell's axes, and is, by the weights at the k-mesh's own edge, 41% Pb p, 21% Sn p, 14% O p and 13% O s. Its inverse masses along x, y and z are 1.89, 1.26 and 1.31 per electron mass.
The relaxation and the bands in r²SCAN+rVV10 took 1094 s on 16 CPU cores (AMD EPYC).
In our DFT code, on that code's own k-mesh, r²SCAN without rVV10 gives a gap of 2.89 eV and the hybrid with 23.5% exact exchange 4.28 eV. That share is 1/ε∞, with ε∞ = 4.25 from r²SCAN's linear response for F2-1, since this one's own ε∞ wasn't calculated. Adding the shift gives 4.11 eV.

S556, an ordered state, has 33 atoms in the cell that was calculated.
Relaxed:
P1; a 7.110, b 7.358, c 10.420, α 83.1, β 87.4, γ 80.8
Sn 0.274 0.314 0.940
Sn 0.930 0.707 0.853
Sn 0.993 0.491 0.216
Sn 0.438 0.815 0.952
B 0.774 0.077 0.922
B 0.031 0.132 0.740
B 0.513 0.494 0.167
B 0.802 0.381 0.018
B 0.086 0.676 0.473
B 0.402 0.787 0.422
Pb 0.235 0.252 0.484
Pb 0.074 0.990 0.222
Pb 0.703 0.527 0.606
Pb 0.571 0.066 0.207
Pb 0.759 0.010 0.540
O 0.286 0.653 0.464
O 0.038 0.097 0.615
O 0.730 0.902 0.956
O 0.178 0.178 0.799
O 0.854 0.114 0.801
O 0.021 0.246 0.331
O 0.732 0.205 0.006
O 0.009 0.341 0.050
O 0.402 0.362 0.210
O 0.753 0.519 0.915
O 0.444 0.676 0.138
O 0.769 0.769 0.691
O 0.713 0.433 0.149
O 0.586 0.755 0.456
O 0.012 0.521 0.522
O 0.332 0.951 0.350
O 0.981 0.840 0.429
O 0.354 0.056 0.055
Sn has 3 O at 2.03–2.27 Å; B has 3 or 4 O at 1.34–1.55 Å; Pb has 3 or 4 O at 2.20–2.65 Å (uncounted ones from 2.74).
By those neighbours, the Sn polyhedra share corners with one another and form isolated groups; the B polyhedra share corners with one another and form isolated groups; the Pb polyhedra share corners and edges with one another and form chains. All the bonds between cations and anions together form a three-dimensional network.
Volume 16.18 Å³/atom. Energy +42.4 meV/atom above DFT's lowest, where the learned potential had +32.4 above its own lowest of these.
On the final k-mesh, 4×3×3, the largest force is 0.025 eV/Å.
The gap is 2.68 eV, and the smallest direct one 2.82 eV.
The valence top lies at k = (0.000, 0.333, 0.000) in the calculated cell's axes, and is, by the weights at the k-mesh's own edge, 53% O p, 24% Sn s and 18% Sn p. Its inverse masses along x, y and z are 1.11, 0.23 and 0.04 per electron mass.
The conduction bottom lies at k = (-0.250, 0.000, 0.333) in the calculated cell's axes, and is, by the weights at the k-mesh's own edge, 30% Pb p, 22% O p, 19% Sn p, 10% O s and 7% Pb s. Its inverse masses along x, y and z are 0.61, 1.24 and 0.88 per electron mass.
The relaxation and the bands in r²SCAN+rVV10 took 3491 s on 16 CPU cores (Intel(R) Xeon(R) Processor).
In our DFT code, on that code's own k-mesh, r²SCAN without rVV10 gives a gap of 2.78 eV and the hybrid with 23.5% exact exchange 4.13 eV. That share is 1/ε∞, with ε∞ = 4.25 from r²SCAN's linear response for F2-1, since this one's own ε∞ wasn't calculated. Adding the shift gives 4.04 eV.

S83, an ordered state, has 33 atoms in the cell that was calculated.
Its relaxation, from the learned potential's structure, with the volume in Å³/atom, the pressure in GPa, the largest force in eV/Å and the energy in meV/atom above the last step's:
16.244 +0.86 0.449 +1.35
15.921 +1.33 0.474 +1.84
16.218 +0.08 0.045 +0.04
16.224 -0.09 0.024 0.00
Relaxed:
P1; a 5.027, b 10.030, c 11.127, α 101.8, β 102.5, γ 90.2
Sn 0.851 0.856 0.191
Sn 0.466 0.791 0.443
Sn 0.508 0.190 0.523
Sn 0.646 0.436 0.787
B 0.158 0.621 0.848
B 0.749 0.172 0.964
B 0.257 0.833 0.027
B 0.414 0.496 0.307
B 0.921 0.159 0.358
B 0.040 0.829 0.630
Pb 0.818 0.472 0.133
Pb 0.992 0.494 0.517
Pb 0.646 0.844 0.818
Pb 0.149 0.139 0.771
Pb 0.321 0.166 0.152
O 0.689 0.247 0.073
O 0.321 0.717 0.946
O 0.241 0.413 0.207
O 0.691 0.487 0.318
O 0.283 0.536 0.769
O 0.881 0.618 0.829
O 0.312 0.589 0.392
O 0.991 0.054 0.273
O 0.289 0.829 0.599
O 0.824 0.742 0.561
O 0.996 0.869 0.028
O 0.473 0.913 0.104
O 0.016 0.915 0.741
O 0.621 0.395 0.596
O 0.012 0.182 0.949
O 0.555 0.085 0.877
O 0.654 0.182 0.362
O 0.123 0.247 0.440
Sn has 3 O at 2.05–2.13 Å; B has 3 O at 1.36–1.40 Å; Pb has 3 to 6 O at 2.20–2.81 Å (uncounted ones from 2.84).
By those neighbours, the Sn polyhedra share corners with one another and form isolated groups; the B polyhedra share corners with one another and form isolated groups; the Pb polyhedra share corners with one another and form chains. All the bonds between cations and anions together form sheets.

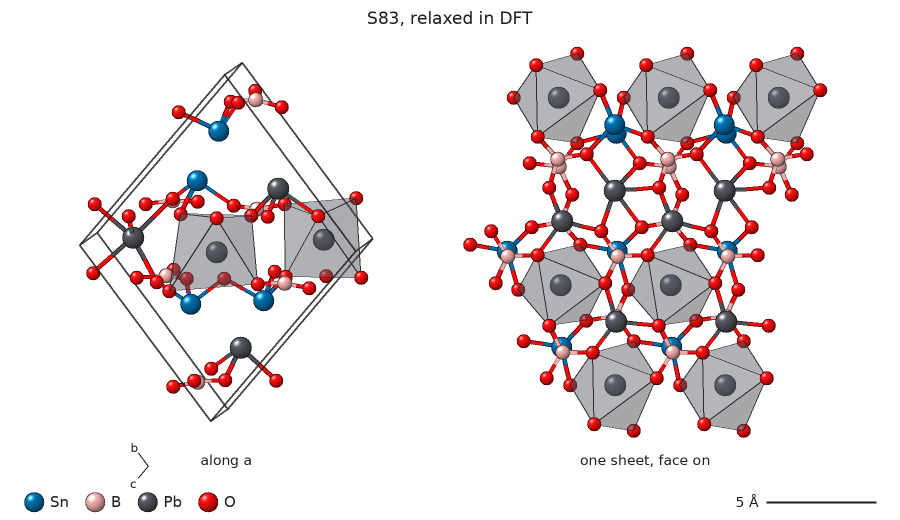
S83, relaxed in DFT, seen along a (left) and as one sheet, face on (right), with its conventional cell outlined. Polyhedra are drawn round Pb where four to nine neighbours enclose it.

Volume 16.22 Å³/atom. Energy +7.6 meV/atom above DFT's lowest, where the learned potential had +6.8 above its own lowest of these.
On the final k-mesh, 5×3×2, the largest force is 0.026 eV/Å.
The gap is 2.30 eV, and the smallest direct one 2.72 eV.
The valence top lies at k = (0.000, 0.333, 0.500) in the calculated cell's axes, and is, by the weights at the k-mesh's own edge, 49% O p, 18% Sn s, 13% Pb s and 13% Sn p. Its inverse masses along x, y and z are 0.60, 0.86 and 0.84 per electron mass.
The conduction bottom lies at k = (-0.400, 0.333, 0.500) in the calculated cell's axes, and is, by the weights at the k-mesh's own edge, 29% Pb p, 24% Sn p, 22% O p, 10% O s and 5% Sn d. Its inverse masses along x, y and z are 0.68, 1.18 and 0.63 per electron mass.
The relaxation and the bands in r²SCAN+rVV10 took 2076 s on 16 CPU cores (AMD EPYC).
In our DFT code, on that code's own k-mesh, r²SCAN without rVV10 gives a gap of 2.25 eV and the hybrid with 23.5% exact exchange 3.53 eV. That share is 1/ε∞, with ε∞ = 4.25 from r²SCAN's linear response for F2-1, since this one's own ε∞ wasn't calculated. Adding the shift gives 3.57 eV.
The density of states per eV and atom, smeared by 0.1 eV, against the energy in eV from the valence top. An orbital's share counts only what lies in the atoms' spheres. Energies with no states are left out. Columns: total, B p, O p, Sn p, Pb s, Pb p.
-8.0: 0.46 0.03 0.16 0.00 0.10 0.00
-7.8: 0.24 0.01 0.08 0.00 0.06 0.00
-7.6: 0.26 0.02 0.08 0.00 0.07 0.00
-7.4: 0.11 0.01 0.04 0.00 0.01 0.00
-7.2: 0.02 0.00 0.01 0.00 0.00 0.00
-7.0: 0.20 0.01 0.10 0.01 0.00 0.00
-6.8: 0.48 0.04 0.26 0.02 0.01 0.00
-6.6: 0.36 0.03 0.19 0.01 0.01 0.00
-6.4: 0.50 0.05 0.26 0.01 0.02 0.01
-6.2: 0.43 0.05 0.23 0.01 0.01 0.01
-6.0: 0.47 0.06 0.25 0.01 0.01 0.01
-5.8: 0.51 0.07 0.27 0.01 0.01 0.01
-5.6: 0.54 0.06 0.28 0.01 0.01 0.01
-5.4: 0.51 0.05 0.25 0.01 0.02 0.01
-5.2: 0.47 0.04 0.23 0.01 0.02 0.01
-5.0: 0.46 0.03 0.22 0.01 0.02 0.01
-4.8: 0.46 0.03 0.23 0.01 0.02 0.01
-4.6: 0.36 0.03 0.18 0.01 0.02 0.01
-4.4: 0.36 0.02 0.19 0.01 0.01 0.01
-4.2: 0.38 0.02 0.20 0.01 0.01 0.01
-4.0: 0.33 0.01 0.19 0.01 0.01 0.01
-3.8: 0.42 0.01 0.25 0.02 0.01 0.01
-3.6: 0.49 0.01 0.30 0.02 0.01 0.01
-3.4: 0.40 0.01 0.25 0.01 0.00 0.01
-3.2: 0.63 0.01 0.40 0.02 0.01 0.01
-3.0: 0.78 0.01 0.50 0.01 0.01 0.02
-2.8: 0.86 0.01 0.57 0.01 0.01 0.02
-2.6: 0.86 0.01 0.57 0.01 0.01 0.01
-2.4: 0.86 0.01 0.58 0.01 0.02 0.01
-2.2: 0.71 0.01 0.48 0.01 0.02 0.01
-2.0: 0.56 0.01 0.37 0.01 0.02 0.01
-1.8: 0.44 0.00 0.29 0.01 0.02 0.01
-1.6: 0.44 0.00 0.27 0.01 0.03 0.01
-1.4: 0.37 0.00 0.20 0.01 0.04 0.01
-1.2: 0.27 0.00 0.14 0.01 0.04 0.01
-1.0: 0.34 0.00 0.16 0.02 0.04 0.01
-0.8: 0.25 0.00 0.11 0.02 0.02 0.00
-0.6: 0.24 0.00 0.09 0.02 0.02 0.00
-0.4: 0.18 0.00 0.06 0.02 0.01 0.00
-0.2: 0.10 0.00 0.04 0.01 0.01 0.00
0.0: 0.04 0.00 0.01 0.00 0.00 0.00
2.2: 0.03 0.00 0.00 0.00 0.00 0.00
2.4: 0.07 0.00 0.01 0.01 0.00 0.01
2.6: 0.13 0.00 0.01 0.02 0.00 0.01
2.8: 0.13 0.00 0.01 0.01 0.00 0.01
3.0: 0.18 0.00 0.02 0.02 0.00 0.02
3.2: 0.26 0.00 0.03 0.03 0.01 0.03
3.4: 0.28 0.00 0.03 0.03 0.01 0.04
3.6: 0.23 0.00 0.02 0.02 0.00 0.03
3.8: 0.30 0.00 0.03 0.03 0.01 0.04
4.0: 0.25 0.00 0.03 0.02 0.00 0.04
4.2: 0.27 0.00 0.03 0.02 0.00 0.05
4.4: 0.35 0.01 0.04 0.03 0.01 0.07
4.6: 0.40 0.01 0.05 0.03 0.01 0.08
4.8: 0.41 0.01 0.05 0.03 0.01 0.09
5.0: 0.41 0.01 0.05 0.03 0.01 0.10
5.2: 0.45 0.02 0.06 0.03 0.01 0.11
5.4: 0.43 0.02 0.06 0.03 0.00 0.10
5.6: 0.42 0.02 0.06 0.02 0.00 0.10
5.8: 0.44 0.03 0.06 0.03 0.00 0.10
6.0: 0.39 0.03 0.06 0.03 0.00 0.08
6.2: 0.32 0.02 0.04 0.03 0.00 0.07
6.4: 0.35 0.02 0.05 0.04 0.00 0.06
6.6: 0.35 0.03 0.05 0.04 0.00 0.05
6.8: 0.42 0.04 0.06 0.05 0.00 0.06
7.0: 0.44 0.04 0.06 0.06 0.00 0.05
7.2: 0.45 0.05 0.07 0.06 0.00 0.05
7.4: 0.44 0.04 0.07 0.06 0.00 0.05
7.6: 0.42 0.03 0.07 0.06 0.00 0.04
7.8: 0.35 0.03 0.06 0.05 0.00 0.03
8.0: 0.32 0.03 0.05 0.05 0.00 0.03
8.2: 0.24 0.02 0.04 0.03 0.00 0.02
8.4: 0.25 0.02 0.04 0.03 0.00 0.02
8.6: 0.25 0.01 0.04 0.03 0.00 0.01
8.8: 0.21 0.01 0.03 0.02 0.00 0.01
9.0: 0.25 0.01 0.03 0.02 0.00 0.02
9.2: 0.24 0.01 0.03 0.02 0.00 0.01

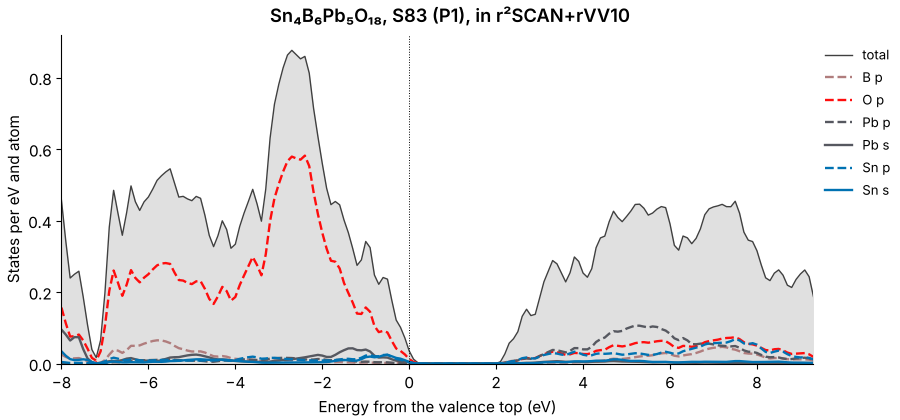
Density of states of S83, smeared by 0.1 eV. The gap on the k-mesh is 2.30 eV. The valence top has most weight on O p, and the conduction bottom on Pb p. No bands along a path were calculated for this cell of 33 atoms.

S84, an ordered state, has 33 atoms in the cell that was calculated.
Relaxed:
P1; a 5.042, b 8.308, c 13.274, α 99.9, β 100.9, γ 92.0
Sn 0.547 0.302 0.240
Sn 0.245 0.379 0.598
Sn 0.843 0.660 0.819
Sn 0.370 0.352 0.869
B 0.303 0.827 0.747
B 0.203 0.846 0.557
B 0.675 0.230 0.470
B 0.914 0.188 0.944
B 0.514 0.770 0.220
B 0.990 0.148 0.134
Pb 0.402 0.923 0.002
Pb 0.957 0.610 0.091
Pb 0.100 0.988 0.347
Pb 0.665 0.671 0.447
Pb 0.807 0.077 0.688
O 0.373 0.846 0.653
O 0.515 0.210 0.372
O 0.046 0.842 0.764
O 0.506 0.798 0.824
O 0.259 0.122 0.150
O 0.851 0.150 0.212
O 0.988 0.768 0.973
O 0.172 0.173 0.929
O 0.241 0.774 0.220
O 0.600 0.746 0.127
O 0.951 0.235 0.483
O 0.552 0.234 0.555
O 0.698 0.795 0.314
O 0.841 0.170 0.039
O 0.939 0.882 0.548
O 0.309 0.809 0.470
O 0.713 0.220 0.868
O 0.223 0.245 0.715
Sn has 3 O at 2.06–2.11 Å; B has 3 O at 1.36–1.40 Å; Pb has 3 to 6 O at 2.20–2.78 Å.
By those neighbours, the Sn polyhedra share corners with one another and form isolated groups; the B polyhedra share corners with one another and form isolated groups; the Pb polyhedra share corners with one another and form chains. All the bonds between cations and anions together form sheets.
Volume 16.26 Å³/atom. Energy +9.0 meV/atom above DFT's lowest, where the learned potential had +6.8 above its own lowest of these.
On the final k-mesh, 5×3×2, the largest force is 0.038 eV/Å.
The gap is 2.43 eV, and the smallest direct one 2.90 eV.
The valence top lies at k = (0.000, 0.333, 0.000) in the calculated cell's axes, and is, by the weights at the k-mesh's own edge, 49% O p, 21% Sn s, 15% Sn p and 8% Pb s. Its inverse masses along x, y and z are 0.64, 0.37 and 0.28 per electron mass.
The conduction bottom lies at k = (0.400, 0.333, 0.500) in the calculated cell's axes, and is, by the weights at the k-mesh's own edge, 30% O p, 24% Pb p, 23% Sn p, 8% O s and 6% Sn d. Its inverse masses along x, y and z are 1.22, 0.40 and 0.90 per electron mass.
The relaxation and the bands in r²SCAN+rVV10 took 2292 s on 16 CPU cores (AMD EPYC).
In our DFT code, on that code's own k-mesh, r²SCAN without rVV10 gives a gap of 2.38 eV and the hybrid with 23.5% exact exchange 3.65 eV. That share is 1/ε∞, with ε∞ = 4.25 from r²SCAN's linear response for F2-1, since this one's own ε∞ wasn't calculated. Adding the shift gives 3.69 eV.

S98, an ordered state, has 33 atoms in the cell that was calculated.
Its relaxation, from the learned potential's structure, with the volume in Å³/atom, the pressure in GPa, the largest force in eV/Å and the energy in meV/atom above the last step's:
16.131 +0.85 0.450 +1.57
15.859 +1.28 0.464 +1.90
16.133 -0.07 0.090 +0.39
16.100 -0.19 0.128 +0.51
16.098 +0.03 0.090 +0.17
16.067 -0.09 0.160 +0.15
16.065 -0.13 0.017 +0.06
15.883 -0.15 0.361 +0.26
15.984 +0.05 0.025 0.00
Relaxed:
P1; a 5.015, b 8.417, c 13.393, α 78.1, β 79.6, γ 74.1
Sn 0.634 0.653 0.273
Sn 0.527 0.348 0.743
Sn 0.925 0.661 0.593
Sn 0.829 0.657 0.844
B 0.733 0.178 0.546
B 0.410 0.811 0.469
B 0.032 0.198 0.875
B 0.201 0.784 0.947
B 0.365 0.233 0.209
B 0.108 0.770 0.142
Pb 0.550 0.028 0.010
Pb 0.841 0.380 0.078
Pb 0.916 0.011 0.331
Pb 0.220 0.344 0.430
Pb 0.236 0.980 0.687
O 0.541 0.203 0.633
O 0.555 0.826 0.371
O 0.900 0.197 0.794
O 0.312 0.200 0.859
O 0.822 0.806 0.153
O 0.242 0.745 0.225
O 0.899 0.181 0.975
O 0.931 0.810 0.929
O 0.643 0.224 0.209
O 0.272 0.252 0.115
O 0.133 0.809 0.480
O 0.534 0.802 0.554
O 0.190 0.221 0.300
O 0.270 0.763 0.046
O 0.012 0.165 0.546
O 0.637 0.171 0.457
O 0.410 0.782 0.867
O 0.884 0.806 0.705
Sn has 3 O at 2.05–2.11 Å; B has 3 O at 1.35–1.40 Å; Pb has 3 to 6 O at 2.22–2.77 Å (uncounted ones from 2.86).
By those neighbours, the Sn polyhedra share corners with one another and form isolated groups; the B polyhedra share corners with one another and form isolated groups; the Pb polyhedra share corners with one another and form chains. All the bonds between cations and anions together form sheets.

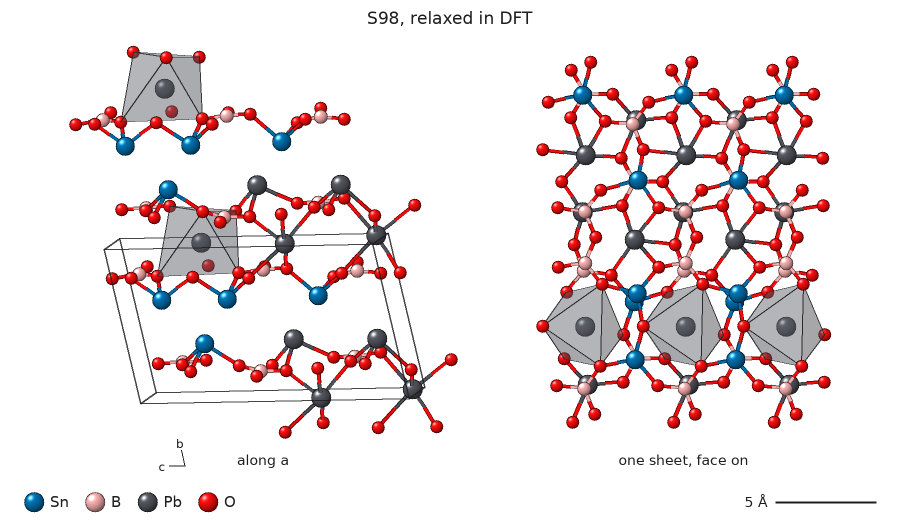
S98, relaxed in DFT, seen along a (left) and as one sheet, face on (right), with its conventional cell outlined. Polyhedra are drawn round Pb where four to nine neighbours enclose it.

Volume 15.98 Å³/atom. Energy +8.2 meV/atom above DFT's lowest, where the learned potential had +7.9 above its own lowest of these.
On the final k-mesh, 5×3×2, the largest force is 0.023 eV/Å.
The gap is 2.22 eV, and the smallest direct one 2.70 eV.
The valence top lies at k = (0.000, 0.333, 0.000) in the calculated cell's axes, and is, by the weights at the k-mesh's own edge, 47% O p, 20% Sn s, 14% Sn p and 11% Pb s. Its inverse masses along x, y and z are 0.81, 0.83 and 0.39 per electron mass.
The conduction bottom lies at k = (-0.400, 0.333, 0.500) in the calculated cell's axes, and is, by the weights at the k-mesh's own edge, 30% Pb p, 22% O p, 21% Sn p, 10% O s and 5% Sn d. Its inverse masses along x, y and z are 0.86, 0.50 and 0.70 per electron mass.
The relaxation and the bands in r²SCAN+rVV10 took 1740 s on 16 CPU cores (AMD EPYC).
In our DFT code, on that code's own k-mesh, r²SCAN without rVV10 gives a gap of 2.20 eV and the hybrid with 23.5% exact exchange 3.45 eV. That share is 1/ε∞, with ε∞ = 4.25 from r²SCAN's linear response for F2-1, since this one's own ε∞ wasn't calculated. Adding the shift gives 3.47 eV.
The density of states per eV and atom, smeared by 0.1 eV, against the energy in eV from the valence top. An orbital's share counts only what lies in the atoms' spheres. Energies with no states are left out. Columns: total, B p, O p, Sn p, Pb s, Pb p.
-8.0: 0.29 0.02 0.10 0.00 0.06 0.00
-7.8: 0.27 0.02 0.09 0.00 0.07 0.00
-7.6: 0.17 0.01 0.06 0.00 0.04 0.00
-7.4: 0.03 0.00 0.01 0.00 0.00 0.00
-7.2: 0.08 0.00 0.04 0.00 0.00 0.00
-7.0: 0.43 0.03 0.23 0.01 0.01 0.00
-6.8: 0.33 0.03 0.18 0.01 0.01 0.00
-6.6: 0.42 0.04 0.22 0.01 0.01 0.01
-6.4: 0.52 0.06 0.28 0.01 0.01 0.01
-6.2: 0.47 0.06 0.25 0.01 0.01 0.01
-6.0: 0.49 0.06 0.27 0.01 0.01 0.01
-5.8: 0.47 0.06 0.25 0.01 0.01 0.01
-5.6: 0.54 0.06 0.27 0.01 0.02 0.01
-5.4: 0.48 0.04 0.24 0.01 0.02 0.01
-5.2: 0.40 0.03 0.20 0.01 0.02 0.01
-5.0: 0.47 0.03 0.23 0.01 0.02 0.01
-4.8: 0.42 0.03 0.21 0.01 0.02 0.01
-4.6: 0.37 0.02 0.19 0.01 0.02 0.01
-4.4: 0.35 0.02 0.19 0.01 0.01 0.01
-4.2: 0.34 0.02 0.19 0.01 0.01 0.01
-4.0: 0.43 0.02 0.25 0.01 0.01 0.01
-3.8: 0.39 0.01 0.23 0.01 0.01 0.01
-3.6: 0.48 0.01 0.30 0.02 0.00 0.01
-3.4: 0.50 0.01 0.31 0.01 0.01 0.01
-3.2: 0.74 0.01 0.47 0.02 0.01 0.02
-3.0: 0.79 0.01 0.51 0.01 0.01 0.02
-2.8: 0.87 0.01 0.57 0.01 0.01 0.01
-2.6: 0.95 0.01 0.64 0.01 0.01 0.01
-2.4: 0.79 0.01 0.54 0.01 0.02 0.01
-2.2: 0.61 0.01 0.40 0.01 0.02 0.01
-2.0: 0.49 0.00 0.32 0.01 0.02 0.01
-1.8: 0.39 0.00 0.25 0.01 0.02 0.01
-1.6: 0.35 0.00 0.20 0.01 0.03 0.01
-1.4: 0.38 0.00 0.20 0.02 0.05 0.01
-1.2: 0.38 0.00 0.18 0.02 0.05 0.01
-1.0: 0.28 0.00 0.13 0.02 0.03 0.00
-0.8: 0.21 0.00 0.08 0.02 0.02 0.00
-0.6: 0.21 0.00 0.08 0.02 0.02 0.00
-0.4: 0.09 0.00 0.03 0.01 0.01 0.00
-0.2: 0.10 0.00 0.03 0.01 0.01 0.00
0.0: 0.04 0.00 0.01 0.00 0.00 0.00
2.2: 0.07 0.00 0.01 0.01 0.00 0.01
2.4: 0.10 0.00 0.01 0.01 0.00 0.01
2.6: 0.17 0.00 0.02 0.02 0.00 0.02
2.8: 0.10 0.00 0.01 0.01 0.00 0.01
3.0: 0.18 0.00 0.02 0.02 0.00 0.02
3.2: 0.28 0.00 0.03 0.03 0.01 0.03
3.4: 0.29 0.00 0.03 0.03 0.01 0.04
3.6: 0.25 0.00 0.03 0.03 0.01 0.04
3.8: 0.30 0.00 0.03 0.03 0.01 0.05
4.0: 0.25 0.00 0.03 0.02 0.00 0.04
4.2: 0.30 0.01 0.03 0.02 0.01 0.06
4.4: 0.38 0.01 0.05 0.03 0.01 0.08
4.6: 0.38 0.01 0.04 0.02 0.01 0.08
4.8: 0.35 0.01 0.04 0.02 0.01 0.08
5.0: 0.48 0.02 0.06 0.03 0.01 0.11
5.2: 0.40 0.02 0.06 0.02 0.01 0.10
5.4: 0.48 0.03 0.07 0.03 0.01 0.11
5.6: 0.41 0.03 0.06 0.03 0.00 0.10
5.8: 0.35 0.02 0.05 0.03 0.00 0.08
6.0: 0.38 0.03 0.06 0.03 0.00 0.07
6.2: 0.37 0.03 0.05 0.04 0.00 0.06
6.4: 0.39 0.03 0.05 0.04 0.00 0.06
6.6: 0.39 0.03 0.05 0.05 0.00 0.06
6.8: 0.38 0.04 0.06 0.05 0.00 0.05
7.0: 0.38 0.04 0.06 0.05 0.00 0.04
7.2: 0.43 0.04 0.07 0.06 0.00 0.04
7.4: 0.45 0.05 0.08 0.06 0.00 0.05
7.6: 0.36 0.04 0.06 0.05 0.00 0.03
7.8: 0.35 0.03 0.05 0.06 0.00 0.04
8.0: 0.25 0.02 0.04 0.04 0.00 0.02
8.2: 0.19 0.01 0.03 0.03 0.00 0.02
8.4: 0.27 0.02 0.04 0.03 0.00 0.02
8.6: 0.28 0.01 0.04 0.04 0.00 0.02
8.8: 0.20 0.01 0.03 0.03 0.00 0.02
9.0: 0.19 0.01 0.02 0.02 0.00 0.01
9.2: 0.17 0.01 0.02 0.01 0.00 0.01

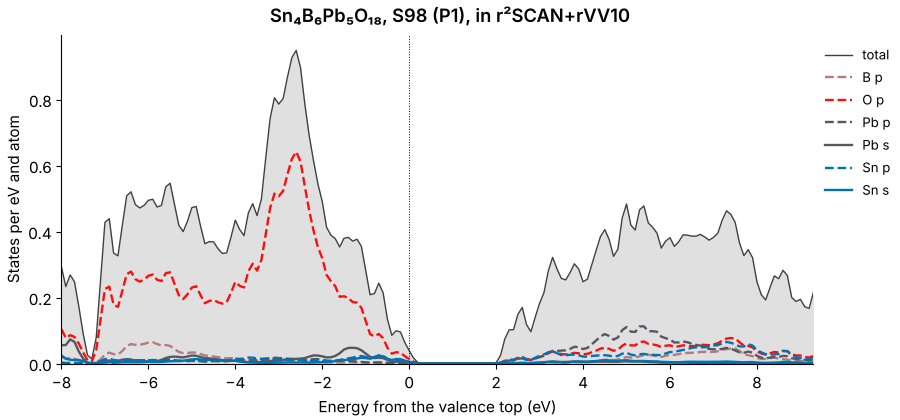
Density of states of S98, smeared by 0.1 eV. The gap on the k-mesh is 2.22 eV. The valence top has most weight on O p, and the conduction bottom on Pb p. No bands along a path were calculated for this cell of 33 atoms.

S99, an ordered state, has 33 atoms in the cell that was calculated.
Its relaxation, from the learned potential's structure, with the volume in Å³/atom, the pressure in GPa, the largest force in eV/Å and the energy in meV/atom above the last step's:
16.259 +0.85 0.480 +1.27
15.936 +1.30 0.496 +1.71
16.237 +0.04 0.054 +0.06
16.246 -0.10 0.068 +0.08
16.241 -0.07 0.016 0.00
Relaxed:
P1; a 5.008, b 10.011, c 11.214, α 102.6, β 101.6, γ 91.6
Sn 0.867 0.474 0.149
Sn 0.878 0.865 0.212
Sn 0.494 0.189 0.517
Sn 0.634 0.446 0.781
B 0.147 0.626 0.835
B 0.737 0.196 0.961
B 0.260 0.808 0.040
B 0.415 0.478 0.307
B 0.897 0.166 0.347
B 0.075 0.829 0.638
Pb 0.998 0.495 0.515
Pb 0.486 0.796 0.448
Pb 0.658 0.859 0.832
Pb 0.139 0.150 0.772
Pb 0.333 0.154 0.139
O 0.666 0.283 0.062
O 0.316 0.712 0.939
O 0.222 0.382 0.222
O 0.688 0.475 0.304
O 0.269 0.540 0.755
O 0.869 0.629 0.810
O 0.320 0.577 0.389
O 0.951 0.080 0.242
O 0.345 0.826 0.629
O 0.880 0.739 0.554
O 0.999 0.843 0.043
O 0.472 0.872 0.132
O 0.009 0.923 0.737
O 0.601 0.394 0.591
O 0.005 0.194 0.952
O 0.542 0.104 0.877
O 0.628 0.186 0.353
O 0.099 0.234 0.444
Sn has 3 O at 2.05–2.12 Å; B has 3 O at 1.35–1.40 Å; Pb has 3 to 6 O at 2.21–2.83 Å (uncounted ones from 2.91).
By those neighbours, the Sn polyhedra share corners with one another and form isolated groups; the B polyhedra share corners with one another and form isolated groups; the Pb polyhedra share corners with one another and form chains. All the bonds between cations and anions together form sheets.

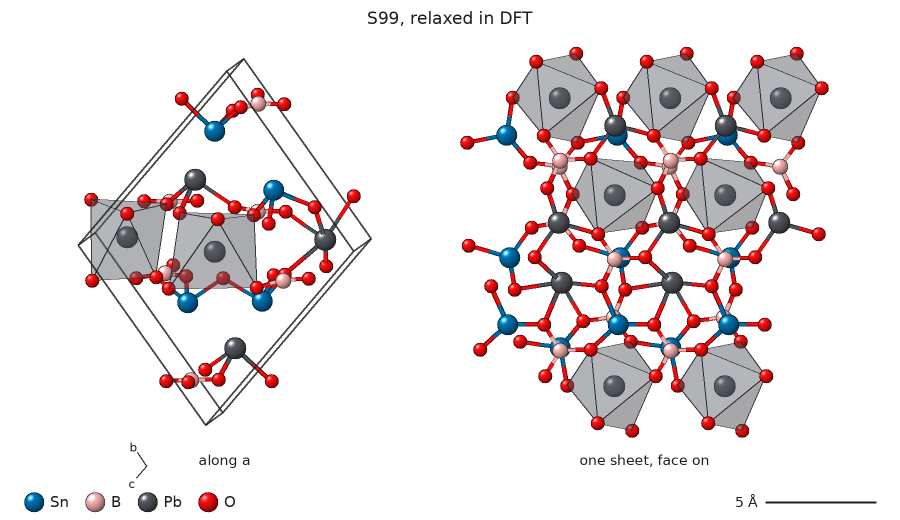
S99, relaxed in DFT, seen along a (left) and as one sheet, face on (right), with its conventional cell outlined. Polyhedra are drawn round Pb where four to nine neighbours enclose it.

Volume 16.24 Å³/atom. Energy +8.5 meV/atom above DFT's lowest, where the learned potential had +8.0 above its own lowest of these.
On the final k-mesh, 5×3×2, the largest force is 0.017 eV/Å.
The gap is 2.51 eV, and the smallest direct one 2.83 eV.
The valence top lies at k = (0.000, 0.333, 0.500) in the calculated cell's axes, and is, by the weights at the k-mesh's own edge, 52% O p, 18% Pb s, 12% Sn s and 11% Sn p. Its inverse masses along x, y and z are 0.67, 0.64 and 0.81 per electron mass.
The conduction bottom lies at k = (-0.400, 0.333, 0.500) in the calculated cell's axes, and is, by the weights at the k-mesh's own edge, 36% Pb p, 20% O p, 17% Sn p, 10% O s and 5% Sn s. Its inverse masses along x, y and z are 0.55, 1.13 and 0.52 per electron mass.
The relaxation and the bands in r²SCAN+rVV10 took 6209 s on 16 CPU cores (Intel(R) Xeon(R) Processor).
In our DFT code, on that code's own k-mesh, r²SCAN without rVV10 gives a gap of 2.46 eV and the hybrid with 23.5% exact exchange 3.77 eV. That share is 1/ε∞, with ε∞ = 4.25 from r²SCAN's linear response for F2-1, since this one's own ε∞ wasn't calculated. Adding the shift gives 3.82 eV.
The density of states per eV and atom, smeared by 0.1 eV, against the energy in eV from the valence top. An orbital's share counts only what lies in the atoms' spheres. Energies with no states are left out. Columns: total, B p, O p, Sn p, Pb s, Pb p.
-8.0: 0.53 0.03 0.19 0.01 0.10 0.00
-7.8: 0.38 0.02 0.14 0.00 0.07 0.00
-7.6: 0.26 0.02 0.08 0.00 0.06 0.00
-7.4: 0.22 0.01 0.08 0.00 0.05 0.00
-7.2: 0.05 0.00 0.02 0.00 0.01 0.00
-7.0: 0.02 0.00 0.01 0.00 0.00 0.00
-6.8: 0.28 0.02 0.15 0.01 0.00 0.00
-6.6: 0.44 0.03 0.23 0.01 0.01 0.00
-6.4: 0.41 0.03 0.21 0.01 0.02 0.01
-6.2: 0.51 0.06 0.27 0.01 0.01 0.01
-6.0: 0.47 0.06 0.25 0.01 0.01 0.01
-5.8: 0.52 0.06 0.28 0.01 0.01 0.01
-5.6: 0.49 0.06 0.26 0.01 0.01 0.01
-5.4: 0.46 0.05 0.24 0.01 0.01 0.01
-5.2: 0.54 0.05 0.27 0.01 0.02 0.01
-5.0: 0.42 0.04 0.21 0.01 0.02 0.01
-4.8: 0.46 0.03 0.22 0.01 0.03 0.01
-4.6: 0.47 0.03 0.24 0.01 0.03 0.01
-4.4: 0.38 0.03 0.19 0.01 0.02 0.01
-4.2: 0.27 0.02 0.14 0.01 0.01 0.01
-4.0: 0.37 0.02 0.20 0.01 0.01 0.01
-3.8: 0.41 0.02 0.23 0.01 0.01 0.01
-3.6: 0.39 0.01 0.23 0.02 0.00 0.01
-3.4: 0.44 0.01 0.27 0.02 0.00 0.01
-3.2: 0.49 0.01 0.31 0.01 0.00 0.01
-3.0: 0.64 0.01 0.40 0.01 0.01 0.01
-2.8: 0.83 0.01 0.53 0.01 0.01 0.02
-2.6: 0.85 0.01 0.57 0.01 0.01 0.02
-2.4: 0.92 0.01 0.62 0.01 0.01 0.01
-2.2: 0.83 0.01 0.56 0.01 0.02 0.01
-2.0: 0.69 0.01 0.46 0.01 0.03 0.01
-1.8: 0.47 0.00 0.31 0.01 0.02 0.01
-1.6: 0.42 0.00 0.28 0.01 0.02 0.01
-1.4: 0.38 0.00 0.22 0.01 0.02 0.01
-1.2: 0.37 0.00 0.20 0.01 0.05 0.01
-1.0: 0.40 0.00 0.21 0.02 0.06 0.01
-0.8: 0.30 0.00 0.13 0.03 0.03 0.00
-0.6: 0.21 0.00 0.08 0.02 0.01 0.00
-0.4: 0.24 0.00 0.09 0.03 0.01 0.00
-0.2: 0.21 0.00 0.08 0.02 0.02 0.00
0.0: 0.04 0.00 0.02 0.00 0.00 0.00
2.4: 0.02 0.00 0.00 0.00 0.00 0.00
2.6: 0.09 0.00 0.01 0.01 0.00 0.01
2.8: 0.15 0.00 0.02 0.01 0.00 0.02
3.0: 0.14 0.00 0.02 0.01 0.00 0.02
3.2: 0.21 0.00 0.02 0.02 0.00 0.02
3.4: 0.23 0.00 0.03 0.02 0.01 0.03
3.6: 0.30 0.00 0.03 0.03 0.01 0.04
3.8: 0.29 0.00 0.03 0.03 0.01 0.04
4.0: 0.26 0.00 0.03 0.03 0.01 0.04
4.2: 0.27 0.00 0.03 0.02 0.01 0.04
4.4: 0.29 0.01 0.03 0.02 0.01 0.05
4.6: 0.35 0.01 0.04 0.03 0.01 0.07
4.8: 0.38 0.01 0.05 0.03 0.01 0.08
5.0: 0.44 0.01 0.05 0.04 0.01 0.09
5.2: 0.40 0.02 0.05 0.03 0.01 0.09
5.4: 0.42 0.02 0.05 0.03 0.00 0.10
5.6: 0.39 0.02 0.05 0.03 0.00 0.09
5.8: 0.46 0.03 0.06 0.03 0.00 0.10
6.0: 0.44 0.03 0.06 0.03 0.00 0.09
6.2: 0.36 0.02 0.05 0.03 0.00 0.08
6.4: 0.38 0.02 0.05 0.03 0.00 0.09
6.6: 0.36 0.03 0.05 0.04 0.00 0.07
6.8: 0.33 0.03 0.05 0.04 0.00 0.05
7.0: 0.40 0.04 0.06 0.05 0.00 0.05
7.2: 0.43 0.04 0.07 0.06 0.00 0.05
7.4: 0.41 0.04 0.07 0.05 0.00 0.05
7.6: 0.43 0.04 0.07 0.06 0.00 0.05
7.8: 0.42 0.04 0.07 0.06 0.00 0.05
8.0: 0.37 0.03 0.06 0.06 0.00 0.04
8.2: 0.27 0.02 0.04 0.04 0.00 0.02
8.4: 0.25 0.02 0.04 0.03 0.00 0.02
8.6: 0.28 0.02 0.04 0.04 0.00 0.02
8.8: 0.22 0.01 0.03 0.02 0.00 0.01
9.0: 0.20 0.01 0.02 0.01 0.00 0.01
9.2: 0.20 0.01 0.02 0.01 0.00 0.01
9.4: 0.22 0.01 0.02 0.01 0.00 0.01

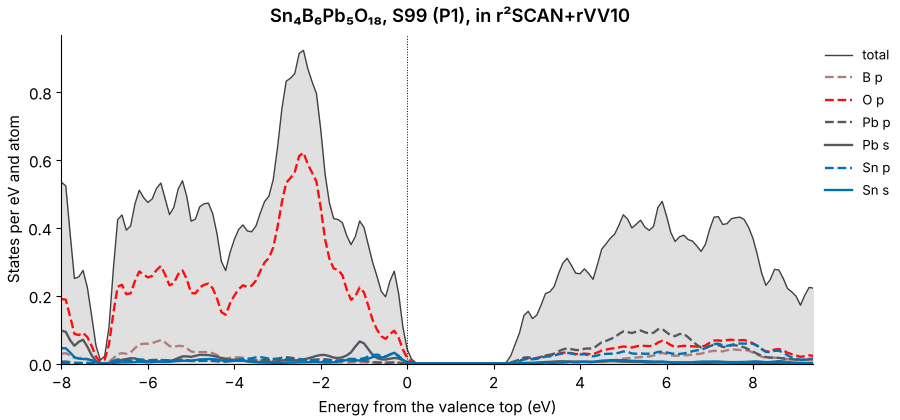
Density of states of S99, smeared by 0.1 eV. The gap on the k-mesh is 2.51 eV. The valence top has most weight on O p, and the conduction bottom on Pb p. No bands along a path were calculated for this cell of 33 atoms.
